# Band edges against the vacuum: Ta4Se3O19, polymorph S1

The nominal charges in Ta4Se3O19 are Ta +5, Se +6 and O -2.

## Set-up

The slabs are cut from polymorph S1, as DFT relaxed it. All the spins start parallel. No other order or filling of the orbitals was tried in the slabs. No U is applied. The slabs are those of the surface energies, with the same indices.

A crystal's levels have no zero of their own, so a slab ties them to the vacuum. A thin slab's own levels are moved by its faces and by confinement, so the crystal's edges are carried into it instead, by the potential at the cores of the atoms in its middle. The ionisation energy runs from the valence top to the vacuum, and the electron affinity from the conduction bottom. Both depend on the face, through its dipole.

## The crystal

In r²SCAN+rVV10 on a 4×4×3 mesh, VASP printed the potential at each atom's core, and the levels at the k-points of the two edges:

```
 average (electrostatic) potential at core
       1-121.2101       2-120.1252       3-121.1649       4-121.0431       5-120.1346
       6-121.3222       7-120.8805       8-120.6878       9-120.4666      10-120.5647
      11-121.3850      12-123.7696      13-120.6477      14-121.1030      15-120.6513
      16-123.7316      17-120.3058      18-120.4982      19-120.4029      20 -61.7001
      21 -62.1961      22 -63.2554      23 -97.7220      24 -97.8795      25 -98.0635
      26 -97.8808

 spin component 1
 k-point    10 :       0.5000    0.5000    0.0000
  band No.  band energies     occupation 
     91       1.6408      1.00000
     92       1.7839      1.00000
     93       1.9238      1.00000
     94       5.5737      0.00000
     95       5.8695      0.00000
     96       5.9894      0.00000

 spin component 2
 k-point    10 :       0.5000    0.5000    0.0000
  band No.  band energies     occupation 
     89       1.5071      1.00000
     90       1.6233      1.00000
     91       1.9117      1.00000
     92       4.7238      0.00000
     93       4.8534      0.00000
     94       5.5940      0.00000
```

The highest filled level is 1.924 eV and the lowest empty one 4.724, on the crystal's own zero. The band structure of this state, which has more k-points and is given with its DFT results, found its top 0.000 eV above the mesh's, so at 1.924 eV, and a gap of 2.800.

## The (001) face

The slab has 52 atoms in 2 repeats of the crystal, and as cut is 15.5 Å thick. No thicker one was run in DFT.

This is VASP's electrostatic energy of an electron, averaged over planes, on the slab's own zero. Each pair is a height above the slab's middle in Å and the energy in eV.

```
−14.70 5.743; −14.20 5.743; −13.70 5.743; −13.20 5.743; −12.70 5.742; −12.20 5.742; −11.70 5.742; −11.20 5.741; −10.70 5.741; −10.20 5.739; −9.70 5.730; −9.20 5.668; −8.70 5.257; −8.20 2.540; −7.70 −0.007; −7.20 −3.830; −6.70 −12.735; −6.20 −9.691; −5.70 −3.794; −5.20 −4.292; −4.70 −2.512; −4.20 −3.551; −3.70 −3.076; −3.20 −5.615; −2.70 −6.306; −2.20 −5.987; −1.70 −5.622; −1.20 −6.211; −0.70 −4.411; −0.20 −2.298; 0.30 −2.831; 0.80 −4.467; 1.30 −13.350; 1.80 −10.996; 2.30 −4.467; 2.80 −2.327; 3.30 −2.638; 3.80 −2.689; 4.30 −3.133; 4.80 −5.293; 5.30 −7.837; 5.80 −5.561; 6.30 −5.907; 6.80 −3.254; 7.30 −0.400; 7.80 1.443; 8.30 1.960; 8.80 4.801; 9.30 5.393; 9.80 5.467; 10.30 5.477; 10.80 5.479; 11.30 5.480; 11.80 5.481; 12.30 5.482; 12.80 5.482; 13.30 5.483; 13.80 5.484; 14.30 5.484; 14.80 5.484
```

The vacuum level, read 1.5 Å from the cell's edge, is 5.743 eV below the slab and 5.483 above it. It changes by 0.001 eV over the next 0.7 Å inward.

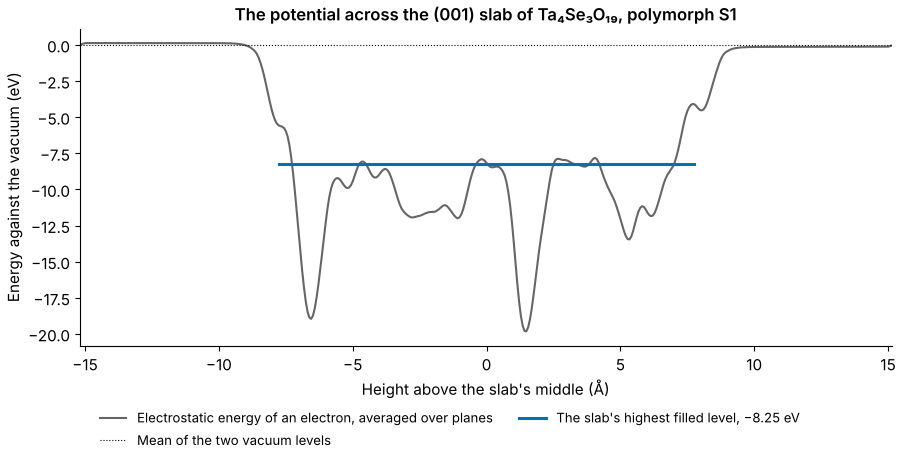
The potential across the (001) slab in r²SCAN+rVV10, with the slab's own highest filled level. The step at the cell's edge is the dipole correction.

VASP printed the potential at each atom's core, and the levels at the k-points of the slab's highest filled one and its lowest empty one:

```
 average (electrostatic) potential at core
       1-124.1840       2-125.4010       3-125.2149       4-125.3247       5-126.0626
       6-126.1381       7-125.6557       8-125.9155       9-126.4261      10-126.9343
      11-126.4822      12-126.3727      13-125.8444      14-126.4011      15-126.4121
      16-129.1847      17-129.2248      18-126.1091      19-125.6343      20-125.8242
      21-126.2366      22-125.3419      23-125.1907      24-126.2177      25-126.2469
      26-125.4582      27-125.7546      28-126.2674      29-125.8311      30-126.3260
      31-126.0162      32-125.2463      33-125.9568      34-126.1511      35-128.0083
      36-128.0120      37-125.6614      38-124.4731      39 -67.8745      40 -67.5526
      41 -67.5055      42 -68.2846      43 -67.0408      44 -67.1066      45-101.7326
      46-102.8382      47-103.4898      48-103.2418      49-102.9974      50-102.9393
      51-102.9885      52-101.9838

 spin component 1
 k-point     4 :       0.3333    0.3333    0.0000
  band No.  band energies     occupation 
    184      -2.9528      1.00000
    185      -2.6905      1.00000
    186      -2.6384      1.00000
    187       0.4270      0.00000
    188       0.5300      0.00000
    189       0.7047      0.00000

 spin component 2
 k-point     5 :      -0.3333    0.3333    0.0000
  band No.  band energies     occupation 
    180      -3.2931      1.00000
    181      -3.2591      1.00000
    182      -2.8931      1.00000
    183      -0.7577      0.00000
    184      -0.5767      0.00000
    185       0.5041      0.00000
```

The potential at each atom's core, in eV, is compared with that at the same site of the crystal. The atoms marked as inner give the shift between the two zeros, and the others show how far the face's influence reaches.

| Atom | Height (Å) | In the slab | In the crystal | Shift | Inner |
| --- | --- | --- | --- | --- | --- |
| O 1 | −8.02 | −124.184 | −120.565 | −3.619 |  |
| O 2 | −7.74 | −125.401 | −121.165 | −4.236 |  |
| O 5 | −6.84 | −126.063 | −121.103 | −4.960 |  |
| O 6 | −6.77 | −126.138 | −121.210 | −4.928 |  |
| Se 39 | −6.70 | −67.874 | −63.255 | −4.619 |  |
| Ta 45 | −6.60 | −101.733 | −97.879 | −3.853 |  |
| O 3 | −6.56 | −125.215 | −120.125 | −5.090 |  |
| O 4 | −6.39 | −125.325 | −120.135 | −5.190 |  |
| Ta 46 | −6.00 | −102.838 | −97.722 | −5.116 |  |
| O 7 | −5.33 | −125.656 | −120.403 | −5.253 |  |
| O 9 | −5.07 | −126.426 | −121.385 | −5.041 |  |
| O 8 | −4.95 | −125.915 | −120.498 | −5.417 |  |
| O 10 | −4.27 | −126.934 | −120.648 | −6.287 |  |
| Ta 47 | −4.04 | −103.490 | −98.064 | −5.426 |  |
| O 12 | −3.14 | −126.373 | −120.651 | −5.721 |  |
| Se 40 | −3.02 | −67.553 | −61.700 | −5.852 |  |
| O 11 | −2.96 | −126.482 | −121.322 | −5.160 |  |
| O 13 | −2.46 | −125.844 | −120.467 | −5.378 | yes |
| Se 41 | −2.16 | −67.505 | −62.196 | −5.309 | yes |
| O 14 | −2.10 | −126.401 | −121.043 | −5.358 | yes |
| O 15 | −1.78 | −126.412 | −120.688 | −5.724 | yes |
| O 16 | −1.20 | −129.185 | −123.732 | −5.453 | yes |
| Ta 48 | −1.04 | −103.242 | −97.881 | −5.361 | yes |
| O 17 | −1.01 | −129.225 | −123.770 | −5.455 | yes |
| O 18 | −0.60 | −126.109 | −120.880 | −5.229 | yes |
| O 19 | −0.13 | −125.634 | −120.306 | −5.328 | yes |
| O 20 | 0.13 | −125.824 | −120.565 | −5.260 | yes |
| O 21 | 0.41 | −126.237 | −121.165 | −5.072 | yes |
| Ta 49 | 1.20 | −102.997 | −97.879 | −5.118 | yes |
| O 22 | 1.27 | −125.342 | −120.125 | −5.217 | yes |
| O 23 | 1.47 | −125.191 | −120.135 | −5.056 | yes |
| O 24 | 1.48 | −126.218 | −121.103 | −5.115 | yes |
| Ta 50 | 1.58 | −102.939 | −97.722 | −5.217 | yes |
| Se 42 | 1.70 | −68.285 | −63.255 | −5.029 | yes |
| O 25 | 1.94 | −126.247 | −121.210 | −5.037 | yes |
| O 26 | 2.45 | −125.458 | −120.403 | −5.055 | yes |
| O 27 | 2.91 | −125.755 | −120.498 | −5.256 |  |
| O 28 | 3.07 | −126.267 | −121.385 | −4.882 |  |
| O 29 | 3.57 | −125.831 | −120.648 | −5.183 |  |
| Ta 51 | 3.88 | −102.989 | −98.064 | −4.925 |  |
| O 30 | 4.63 | −126.326 | −121.322 | −5.004 |  |
| Se 43 | 4.92 | −67.041 | −61.700 | −5.341 |  |
| O 31 | 5.06 | −126.016 | −120.651 | −5.365 |  |
| O 32 | 5.28 | −125.246 | −120.467 | −4.780 |  |
| O 33 | 5.40 | −125.957 | −121.043 | −4.914 |  |
| Se 44 | 5.96 | −67.107 | −62.196 | −4.910 |  |
| O 34 | 6.15 | −126.151 | −120.688 | −5.463 |  |
| Ta 52 | 6.37 | −101.984 | −97.881 | −4.103 |  |
| O 37 | 6.95 | −125.661 | −120.880 | −4.781 |  |
| O 35 | 7.23 | −128.008 | −123.732 | −4.277 |  |
| O 38 | 7.92 | −124.473 | −120.306 | −4.167 |  |
| O 36 | 8.28 | −128.012 | −123.770 | −4.242 |  |

The 19 inner atoms' mean shift is −5.251 eV, with a scatter of 0.106 about a slope that, if it went on, would drop 0.72 eV from the middle to a side.

No band edges are taken from this face, since its two sides differ, and its middle holds a field of about 0.09 V/Å, in a slab 15 Å thick. Its own highest filled level lies 8.38 and 8.12 eV under the vacuum below and above.

## The (011) face

The slab has 78 atoms in 3 repeats of the crystal, and as cut is 17.0 Å thick. No thicker one was run in DFT.

This is VASP's electrostatic energy of an electron, averaged over planes, on the slab's own zero. Each pair is a height above the slab's middle in Å and the energy in eV.

```
−15.45 5.854; −14.95 5.854; −14.45 5.854; −13.95 5.854; −13.45 5.854; −12.95 5.854; −12.45 5.854; −11.95 5.854; −11.45 5.854; −10.95 5.850; −10.45 5.829; −9.95 5.679; −9.45 4.551; −8.95 2.057; −8.45 2.890; −7.95 −1.028; −7.45 −4.194; −6.95 −6.953; −6.45 −7.438; −5.95 −4.654; −5.45 −6.223; −4.95 −7.075; −4.45 −4.947; −3.95 −3.235; −3.45 −3.811; −2.95 −0.578; −2.45 −0.517; −1.95 −2.374; −1.45 −5.480; −0.95 −6.135; −0.45 −6.173; 0.05 −6.087; 0.55 −7.490; 1.05 −6.282; 1.55 −2.756; 2.05 −4.096; 2.55 −2.845; 3.05 −0.476; 3.55 −1.153; 4.05 −2.809; 4.55 −5.959; 5.05 −6.522; 5.55 −4.880; 6.05 −7.093; 6.55 −9.882; 7.05 −4.283; 7.55 −2.355; 8.05 −2.579; 8.55 1.267; 9.05 2.724; 9.55 3.872; 10.05 4.621; 10.55 4.707; 11.05 4.718; 11.55 4.720; 12.05 4.720; 12.55 4.720; 13.05 4.720; 13.55 4.720; 14.05 4.720; 14.55 4.720; 15.05 4.720; 15.55 4.720
```

The vacuum level, read 1.5 Å from the cell's edge, is 5.854 eV below the slab and 4.720 above it. It changes by 0.000 eV over the next 0.7 Å inward.

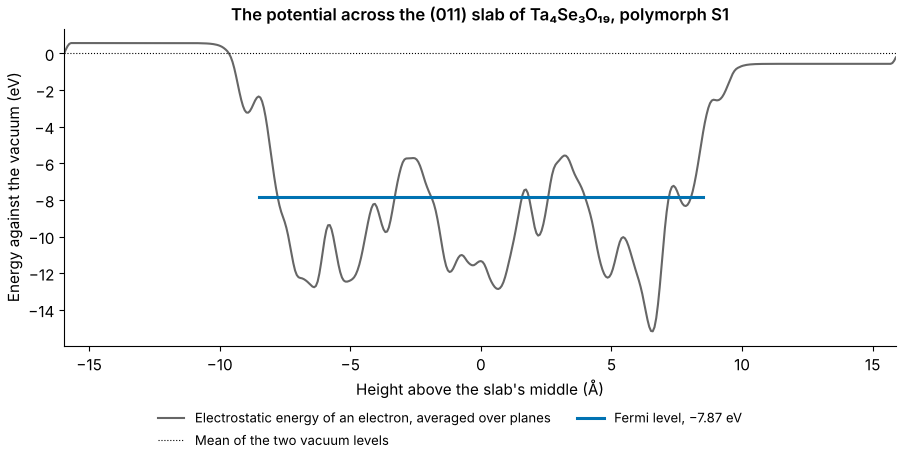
The potential across the (011) slab in r²SCAN+rVV10, with its Fermi level. The step at the cell's edge is the dipole correction.

```
 E-fermi :  -2.5807     XC(G=0):  -5.8841     alpha+bet : -5.4274
```

The slab's Fermi level is −2.581 eV, so its work function is 8.44 and 7.30 eV below and above. The crystal has a gap and this slab has none, so the face's own states hold the Fermi level, and it gives no band edges.

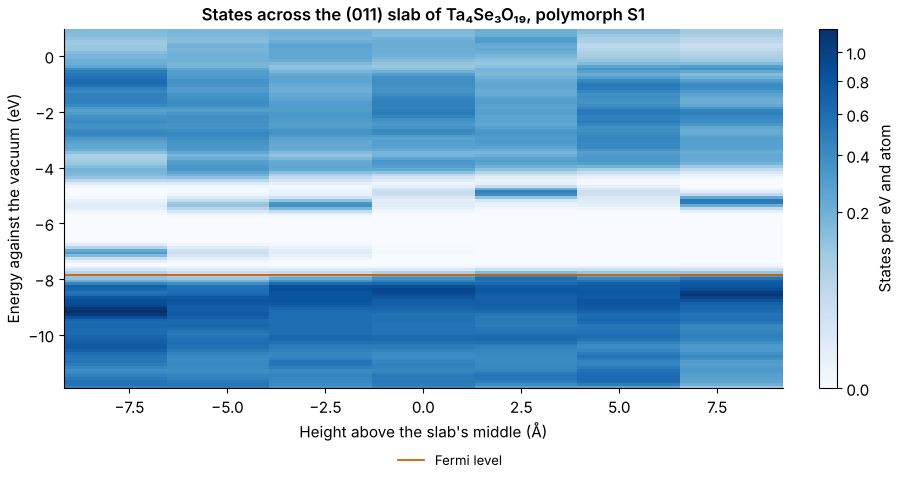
The density of states in slices across the (011) slab in r²SCAN+rVV10, counting only what lies within the atoms' spheres, with each atom shared between its two nearest slices. It comes from a 3×2×1 mesh with each level broadened by a Gaussian of 0.1 eV, so edges are blurred and a wide band can show false dips. The colour scale is stretched at its low end, so that faint states show.

## Limits

The faces are clean and in vacuum. Water, adsorbates or another termination add dipoles, which would move these levels. Spin–orbit coupling is left out, and would move an edge that lies on a heavy element. (001) gives no band edges, since its two sides differ, and its middle holds a field of about 0.09 V/Å, in a slab 15 Å thick. (011) gives no band edges, since its slab has no gap, so the face's own states set the potential inside it.
